# Local structure and the atoms' vibrations: NaLi6Cr8CuO28, polymorph S64

The nominal charges in NaLi6Cr8CuO28 are Na +1, Li +1, Cr +6, Cu +1 and O -2.

The phonons here are calculated in the learned interatomic potential that was used for the structure search.

Total scattering and X-ray absorption fine structure see distances between atoms, blurred by vibration. Neighbours tend to move together, so the blur is less than their separate motions would give. For two atoms joined by the unit vector d, the mean square relative displacement is σ² = d·U₁·d + d·U₂·d − 2⟨(d·u₁)(d·u₂)⟩, where U is an atom's own mean square displacement and the last term is summed over all the phonons with their phases.

## Polymorph S64

The phonons are the learned potential's, from a supercell of 3080 atoms and a mesh of 8×8×6 wave vectors. Distances are those of its static structure, with no thermal expansion.

### Near contacts

Each row is a set of contacts that symmetry makes equal, in the first shell of its two elements. Two elements are listed if their shortest distance is within 1.25 times the larger of their nearest-neighbour distances. A shell ends at the widest gap in their distances that begins within 1.35 times the shortest. σ² is in Å². The last column is the share of the two atoms' separate motion at 300 K that their moving together removes.

| Pair | Length (Å) | In the primitive cell | σ² at 20 K | σ² at 100 K | σ² at 200 K | σ² at 300 K | σ² at 450 K | σ² at 600 K | Correlation |
| --- | --- | --- | --- | --- | --- | --- | --- | --- | --- |
| Li–O | 1.946 | 1 | 0.0082 | 0.0085 | 0.0097 | 0.0119 | 0.0157 | 0.0200 | 68% |
| Li–O | 1.971 | 1 | 0.0088 | 0.0091 | 0.0107 | 0.0132 | 0.0177 | 0.0226 | 69% |
| Li–O | 1.973 | 1 | 0.0082 | 0.0086 | 0.0100 | 0.0123 | 0.0163 | 0.0208 | 57% |
| Li–O | 1.974 | 1 | 0.0082 | 0.0086 | 0.0101 | 0.0125 | 0.0167 | 0.0213 | 53% |
| Li–O | 1.975 | 1 | 0.0089 | 0.0093 | 0.0109 | 0.0136 | 0.0182 | 0.0233 | 73% |
| Li–O | 1.978 | 1 | 0.0091 | 0.0094 | 0.0111 | 0.0138 | 0.0186 | 0.0238 | 67% |
| Li–O | 1.979 | 1 | 0.0082 | 0.0087 | 0.0103 | 0.0128 | 0.0172 | 0.0219 | 57% |
| Li–O | 1.980 | 1 | 0.0090 | 0.0094 | 0.0111 | 0.0138 | 0.0186 | 0.0238 | 64% |
| Li–O | 1.986 | 1 | 0.0092 | 0.0095 | 0.0113 | 0.0140 | 0.0190 | 0.0242 | 65% |
| Li–O | 2.004 | 1 | 0.0089 | 0.0093 | 0.0110 | 0.0137 | 0.0185 | 0.0236 | 50% |
| Li–O | 2.010 | 1 | 0.0086 | 0.0092 | 0.0114 | 0.0143 | 0.0195 | 0.0250 | 52% |
| Li–O | 2.026 | 1 | 0.0093 | 0.0098 | 0.0119 | 0.0150 | 0.0204 | 0.0262 | 51% |
| Li–O | 2.028 | 1 | 0.0095 | 0.0101 | 0.0123 | 0.0156 | 0.0213 | 0.0274 | 51% |
| Li–O | 2.029 | 1 | 0.0107 | 0.0112 | 0.0138 | 0.0177 | 0.0244 | 0.0315 | 51% |
| Li–O | 2.029 | 1 | 0.0091 | 0.0098 | 0.0121 | 0.0154 | 0.0210 | 0.0269 | 49% |
| Li–O | 2.035 | 1 | 0.0091 | 0.0099 | 0.0124 | 0.0158 | 0.0216 | 0.0278 | 46% |
| Li–O | 2.036 | 1 | 0.0093 | 0.0100 | 0.0125 | 0.0161 | 0.0220 | 0.0284 | 48% |
| Li–O | 2.041 | 1 | 0.0092 | 0.0098 | 0.0120 | 0.0151 | 0.0206 | 0.0264 | 46% |
| Li–O | 2.050 | 1 | 0.0096 | 0.0105 | 0.0134 | 0.0173 | 0.0238 | 0.0308 | 45% |
| Li–O | 2.069 | 1 | 0.0111 | 0.0118 | 0.0149 | 0.0194 | 0.0269 | 0.0348 | 45% |
| Li–O | 2.073 | 1 | 0.0116 | 0.0123 | 0.0158 | 0.0206 | 0.0287 | 0.0373 | 45% |
| Li–O | 2.083 | 1 | 0.0116 | 0.0124 | 0.0160 | 0.0209 | 0.0292 | 0.0379 | 43% |
| Li–O | 2.086 | 1 | 0.0121 | 0.0133 | 0.0177 | 0.0236 | 0.0332 | 0.0432 | 41% |
| Li–O | 2.130 | 1 | 0.0125 | 0.0141 | 0.0193 | 0.0259 | 0.0367 | 0.0479 | 31% |
| Li–O | 2.141 | 1 | 0.0124 | 0.0140 | 0.0191 | 0.0256 | 0.0362 | 0.0472 | 29% |
| Li–O | 2.154 | 1 | 0.0140 | 0.0156 | 0.0217 | 0.0294 | 0.0418 | 0.0547 | 28% |
| Li–O | 2.156 | 1 | 0.0136 | 0.0160 | 0.0227 | 0.0309 | 0.0442 | 0.0579 | 23% |
| Li–O | 2.183 | 1 | 0.0155 | 0.0188 | 0.0278 | 0.0385 | 0.0556 | 0.0731 | 19% |
| Li–O | 2.191 | 1 | 0.0139 | 0.0174 | 0.0256 | 0.0354 | 0.0509 | 0.0668 | 21% |
| Li–O | 2.209 | 1 | 0.0141 | 0.0170 | 0.0247 | 0.0340 | 0.0488 | 0.0640 | 17% |
| Na–O | 2.203 | 1 | 0.0046 | 0.0049 | 0.0063 | 0.0082 | 0.0112 | 0.0145 | 70% |
| Na–O | 2.210 | 1 | 0.0047 | 0.0051 | 0.0063 | 0.0080 | 0.0110 | 0.0142 | 73% |
| Na–O | 2.304 | 1 | 0.0063 | 0.0071 | 0.0097 | 0.0130 | 0.0184 | 0.0240 | 62% |
| Na–O | 2.344 | 1 | 0.0081 | 0.0114 | 0.0183 | 0.0260 | 0.0380 | 0.0501 | 74% |
| Na–O | 2.346 | 1 | 0.0067 | 0.0080 | 0.0115 | 0.0157 | 0.0224 | 0.0294 | 56% |
| Na–O | 2.952 | 1 | 0.0183 | 0.0456 | 0.0861 | 0.1276 | 0.1902 | 0.2531 | −30% |
| Cr–O | 1.596 | 1 | 0.0014 | 0.0014 | 0.0014 | 0.0014 | 0.0015 | 0.0017 | 96% |
| Cr–O | 1.605 | 1 | 0.0014 | 0.0014 | 0.0014 | 0.0015 | 0.0016 | 0.0017 | 95% |
| Cr–O | 1.605 | 1 | 0.0014 | 0.0014 | 0.0014 | 0.0015 | 0.0016 | 0.0018 | 94% |
| Cr–O | 1.609 | 1 | 0.0014 | 0.0014 | 0.0014 | 0.0015 | 0.0016 | 0.0018 | 94% |
| Cr–O | 1.610 | 1 | 0.0014 | 0.0014 | 0.0014 | 0.0015 | 0.0016 | 0.0018 | 95% |
| Cr–O | 1.611 | 1 | 0.0014 | 0.0014 | 0.0014 | 0.0015 | 0.0016 | 0.0018 | 94% |
| Cr–O | 1.614 | 1 | 0.0014 | 0.0015 | 0.0015 | 0.0015 | 0.0016 | 0.0018 | 94% |
| Cr–O | 1.616 | 1 | 0.0014 | 0.0015 | 0.0015 | 0.0015 | 0.0016 | 0.0018 | 95% |
| Cr–O | 1.616 | 1 | 0.0014 | 0.0015 | 0.0015 | 0.0015 | 0.0016 | 0.0019 | 93% |
| Cr–O | 1.618 | 1 | 0.0015 | 0.0015 | 0.0015 | 0.0015 | 0.0017 | 0.0019 | 94% |
| Cr–O | 1.619 | 1 | 0.0014 | 0.0015 | 0.0015 | 0.0015 | 0.0016 | 0.0018 | 94% |
| Cr–O | 1.621 | 1 | 0.0015 | 0.0015 | 0.0015 | 0.0016 | 0.0017 | 0.0019 | 94% |
| Cr–O | 1.621 | 1 | 0.0014 | 0.0014 | 0.0015 | 0.0015 | 0.0016 | 0.0018 | 94% |
| Cr–O | 1.623 | 1 | 0.0015 | 0.0015 | 0.0015 | 0.0015 | 0.0016 | 0.0018 | 93% |
| Cr–O | 1.625 | 1 | 0.0015 | 0.0015 | 0.0015 | 0.0016 | 0.0018 | 0.0020 | 94% |
| Cr–O | 1.625 | 1 | 0.0015 | 0.0015 | 0.0015 | 0.0015 | 0.0017 | 0.0019 | 94% |
| Cr–O | 1.627 | 1 | 0.0015 | 0.0015 | 0.0015 | 0.0015 | 0.0017 | 0.0019 | 93% |
| Cr–O | 1.630 | 1 | 0.0015 | 0.0015 | 0.0015 | 0.0015 | 0.0017 | 0.0019 | 93% |
| Cr–O | 1.633 | 1 | 0.0015 | 0.0015 | 0.0015 | 0.0016 | 0.0017 | 0.0019 | 93% |
| Cr–O | 1.636 | 1 | 0.0015 | 0.0015 | 0.0015 | 0.0016 | 0.0017 | 0.0019 | 93% |
| Cr–O | 1.641 | 1 | 0.0015 | 0.0015 | 0.0016 | 0.0016 | 0.0018 | 0.0020 | 91% |
| Cr–O | 1.652 | 1 | 0.0016 | 0.0016 | 0.0016 | 0.0017 | 0.0019 | 0.0022 | 91% |
| Cr–O | 1.653 | 1 | 0.0016 | 0.0016 | 0.0017 | 0.0017 | 0.0020 | 0.0023 | 91% |
| Cr–O | 1.687 | 1 | 0.0020 | 0.0021 | 0.0023 | 0.0026 | 0.0031 | 0.0038 | 88% |
| Cr–O | 1.751 | 1 | 0.0020 | 0.0020 | 0.0021 | 0.0023 | 0.0027 | 0.0032 | 92% |
| Cr–O | 1.755 | 1 | 0.0019 | 0.0020 | 0.0020 | 0.0022 | 0.0026 | 0.0031 | 95% |
| Cr–O | 1.755 | 1 | 0.0019 | 0.0020 | 0.0020 | 0.0022 | 0.0026 | 0.0031 | 96% |
| Cr–O | 1.756 | 1 | 0.0019 | 0.0020 | 0.0020 | 0.0022 | 0.0026 | 0.0031 | 93% |
| Cr–O | 1.775 | 1 | 0.0020 | 0.0020 | 0.0021 | 0.0023 | 0.0027 | 0.0033 | 93% |
| Cr–O | 1.775 | 1 | 0.0020 | 0.0020 | 0.0022 | 0.0024 | 0.0029 | 0.0035 | 94% |
| Cr–O | 1.776 | 1 | 0.0020 | 0.0020 | 0.0021 | 0.0024 | 0.0028 | 0.0034 | 93% |
| Cr–O | 1.820 | 1 | 0.0023 | 0.0023 | 0.0025 | 0.0028 | 0.0035 | 0.0042 | 91% |
| Cu–O | 1.911 | 1 | 0.0034 | 0.0038 | 0.0048 | 0.0061 | 0.0084 | 0.0108 | 75% |
| Cu–O | 1.962 | 1 | 0.0033 | 0.0037 | 0.0047 | 0.0061 | 0.0083 | 0.0107 | 70% |
| Cu–O | 1.976 | 1 | 0.0033 | 0.0038 | 0.0052 | 0.0068 | 0.0095 | 0.0124 | 67% |
| Cu–O | 2.040 | 1 | 0.0043 | 0.0052 | 0.0075 | 0.0102 | 0.0145 | 0.0190 | 58% |
| Cu–O | 2.166 | 1 | 0.0060 | 0.0094 | 0.0157 | 0.0226 | 0.0331 | 0.0437 | 51% |

Where a shell is narrow, a measurement sees its thermal σ² and the static variance of its lengths added together. By kind, and split at any gap of over 0.2 Å, these are:

| Pair | Contacts in the primitive cell | Mean length (Å) | Static variance (Å²) | Thermal σ² at 20 K (Å²) | At 300 K | Range of lengths (Å) | Range of σ² at 300 K |
| --- | --- | --- | --- | --- | --- | --- | --- |
| Li–O | 30 | 2.051 | 0.0054 | 0.0104 | 0.0193 | 1.946 to 2.209 | 0.0119 to 0.0385 |
| Na–O from 2.20 Å | 5 | 2.281 | 0.0040 | 0.0061 | 0.0142 | 2.203 to 2.346 | 0.0080 to 0.0260 |
| Na–O from 2.95 Å | 1 | 2.952 | 0.0000 | 0.0183 | 0.1276 | 2.952 to 2.952 | 0.1276 to 0.1276 |
| Cr–O | 32 | 1.661 | 0.0044 | 0.0016 | 0.0018 | 1.596 to 1.820 | 0.0014 to 0.0028 |
| Cu–O | 5 | 2.011 | 0.0077 | 0.0041 | 0.0104 | 1.911 to 2.166 | 0.0061 to 0.0226 |

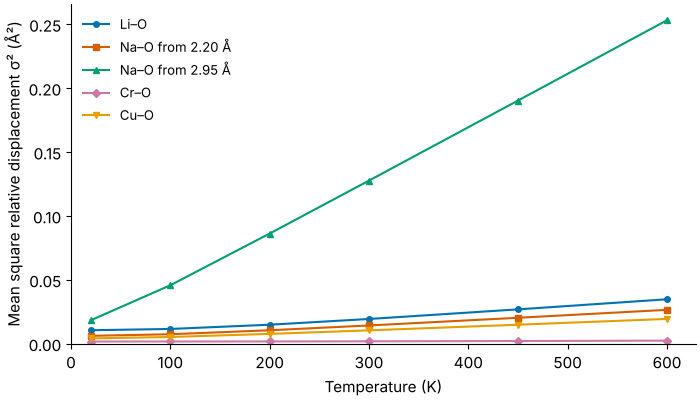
The mean σ² of each kind of near contact in S64. A stiff bond has a small value that rises slowly.

### Pair distribution

Every pair within 13.5 Å adds a Gaussian of variance σ² at its distance. With ρᵢⱼ(r) the pairs of two elements per Å and per atom, each counted from both of its atoms, ρ the atoms per Å³ and w an element's weight, G(r) = Σ wᵢ·wⱼ·ρᵢⱼ(r)/(⟨w⟩²·r) − 4πr·ρ. Here ρ = 1/13.173. For X-rays w is taken as the atomic number, and for neutrons it is the natural element's scattering length in pymatgen's table. That length is negative for Li, whose pairs with the other elements give negative peaks. At 300 K, in 1/Å²:

| r (Å) | X-rays | neutrons |
| --- | --- | --- |
| 1.20 | −1.14 | −1.14 |
| 1.30 | −1.24 | −1.24 |
| 1.40 | −1.34 | −1.34 |
| 1.50 | −1.30 | −1.34 |
| 1.60 | 7.74 | 4.70 |
| 1.70 | 1.55 | 0.45 |
| 1.80 | 0.66 | −0.39 |
| 1.90 | −0.73 | −1.68 |
| 2.00 | −0.74 | −2.05 |
| 2.10 | −1.21 | −2.28 |
| 2.20 | −1.54 | −2.05 |
| 2.30 | −1.83 | −2.00 |
| 2.40 | −2.09 | −2.11 |
| 2.50 | −2.11 | −1.68 |
| 2.60 | −1.17 | 1.68 |
| 2.70 | −0.22 | 4.96 |
| 2.80 | −0.80 | 3.20 |
| 2.90 | −1.44 | 1.00 |
| 3.00 | −1.30 | 0.44 |
| 3.10 | −0.30 | 0.43 |
| 3.20 | 0.82 | 0.31 |
| 3.30 | 1.18 | 0.03 |
| 3.40 | 0.82 | −0.26 |
| 3.50 | 0.39 | −0.43 |
| 3.60 | −0.04 | −0.54 |
| 3.70 | −0.47 | −0.59 |
| 3.80 | −0.44 | −0.48 |
| 3.90 | 0.02 | −0.35 |
| 4.00 | 0.69 | −0.34 |
| 4.10 | 1.39 | −0.40 |
| 4.20 | 2.03 | −0.33 |
| 4.30 | 2.41 | −0.20 |
| 4.40 | 2.04 | −0.37 |
| 4.50 | 0.71 | −1.03 |
| 4.60 | −0.57 | −1.61 |
| 4.70 | −1.16 | −1.58 |
| 4.80 | −1.19 | −0.94 |
| 4.90 | −0.94 | −0.02 |
| 5.00 | −0.69 | 0.85 |
| 5.10 | −0.53 | 1.58 |
| 5.20 | −0.35 | 2.16 |
| 5.30 | −0.03 | 2.57 |
| 5.40 | 0.37 | 2.57 |
| 5.50 | 0.58 | 2.03 |
| 5.60 | 0.37 | 1.16 |
| 5.70 | −0.14 | 0.26 |
| 5.80 | −0.50 | −0.49 |
| 5.90 | −0.59 | −1.00 |
| 6.00 | −0.66 | −1.28 |
| 6.10 | −0.70 | −1.38 |
| 6.20 | −0.61 | −1.34 |
| 6.30 | −0.46 | −1.21 |
| 6.40 | −0.34 | −1.05 |
| 6.50 | −0.16 | −0.89 |
| 6.60 | 0.20 | −0.70 |
| 6.70 | 0.61 | −0.49 |
| 6.80 | 0.68 | −0.36 |
| 6.90 | 0.47 | −0.30 |
| 7.00 | 0.37 | −0.19 |
| 7.10 | 0.48 | 0.02 |
| 7.20 | 0.60 | 0.30 |
| 7.30 | 0.71 | 0.59 |
| 7.40 | 0.77 | 0.85 |
| 7.50 | 0.58 | 1.01 |
| 7.60 | 0.18 | 1.06 |
| 7.70 | −0.11 | 1.09 |
| 7.80 | −0.13 | 1.14 |
| 7.90 | −0.10 | 1.11 |
| 8.00 | −0.20 | 0.89 |

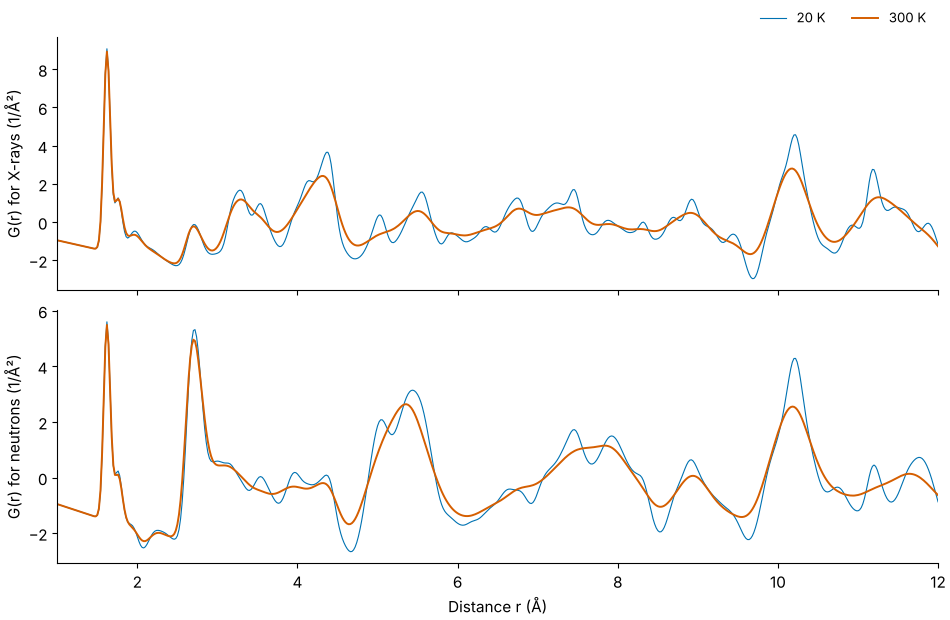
The reduced pair distribution function of S64 at 20 and 300 K, weighted for X-rays and for neutrons. The peaks' widths come from harmonic vibration alone, with no instrument's blur.

### Kinetic energies and isotopes

An atom's kinetic energy K is half of its share of every mode's energy, and its mean force constant is its mass times its mean square angular frequency. K exceeds the classical 3kT/2 by an amount that, when hot, goes as the force constant over the mass, so among one element's sites the stiffest draws the heavy isotopes most. Modes too soft to count elsewhere are given their classical energy here. For a nominal isotope one unit heavier than the element's mean mass m, whether or not it has one, ln β = (K/kT − 3/2)/(m + 1), to first order in the mass. For the first site below at 300 K that is (47.200/25.852 − 1.5)/(6.94 + 1) = 41.03×10⁻³. Between two phases at equilibrium the difference of their 1000 ln β is the vibrational part of the fractionation, per thousand. In the heaviest elements the nucleus's size matters more.

| Element | Atoms | Nearest neighbour (Å) | K at 20 K (meV) | K at 300 K | K at 600 K | Force constant (N/m) | 1000 ln β at 300 K | At 600 K |
| --- | --- | --- | --- | --- | --- | --- | --- | --- |
| Li | 1 | 1.973 | 31.065 | 47.200 | 81.944 | 49 | 41.03 | 10.69 |
| Li | 1 | 1.946 | 30.650 | 46.927 | 81.792 | 47 | 39.70 | 10.32 |
| Li | 1 | 1.980 | 29.265 | 46.276 | 81.448 | 43 | 36.53 | 9.48 |
| Li | 1 | 1.986 | 30.021 | 46.598 | 81.616 | 45 | 38.10 | 9.89 |
| Li | 1 | 1.978 | 30.002 | 46.661 | 81.654 | 46 | 38.40 | 9.98 |
| Li | 1 | 1.971 | 29.192 | 46.384 | 81.511 | 44 | 37.05 | 9.63 |
| O | 1 | 1.596 | 38.891 | 56.531 | 88.078 | 288 | 40.40 | 11.97 |
| O | 1 | 1.616 | 39.274 | 55.769 | 87.480 | 270 | 38.66 | 11.29 |
| O | 1 | 1.633 | 39.226 | 55.457 | 87.204 | 261 | 37.95 | 10.98 |
| O | 1 | 1.609 | 38.206 | 55.683 | 87.485 | 270 | 38.47 | 11.30 |
| O | 1 | 1.755 | 39.659 | 55.212 | 86.801 | 246 | 37.40 | 10.52 |
| O | 1 | 1.687 | 39.088 | 53.416 | 85.604 | 212 | 33.31 | 9.16 |
| O | 1 | 1.641 | 38.456 | 54.768 | 86.772 | 249 | 36.39 | 10.49 |
| O | 1 | 1.627 | 39.529 | 55.631 | 87.312 | 264 | 38.35 | 11.10 |
| O | 1 | 1.621 | 39.632 | 55.738 | 87.417 | 267 | 38.59 | 11.22 |
| O | 1 | 1.756 | 40.534 | 55.636 | 87.025 | 252 | 38.36 | 10.77 |
| O | 1 | 1.605 | 38.503 | 55.921 | 87.642 | 275 | 39.01 | 11.48 |
| O | 1 | 1.636 | 39.313 | 55.497 | 87.221 | 261 | 38.04 | 11.00 |
| O | 1 | 1.621 | 40.646 | 56.524 | 87.899 | 281 | 40.38 | 11.77 |
| O | 1 | 1.605 | 38.181 | 55.680 | 87.484 | 270 | 38.46 | 11.30 |
| O | 1 | 1.610 | 38.292 | 55.683 | 87.481 | 270 | 38.47 | 11.29 |
| O | 1 | 1.618 | 40.228 | 56.092 | 87.633 | 273 | 39.40 | 11.47 |
| O | 1 | 1.653 | 39.544 | 55.071 | 86.848 | 249 | 37.07 | 10.57 |
| O | 1 | 1.614 | 37.274 | 54.974 | 87.052 | 258 | 36.86 | 10.80 |
| O | 1 | 1.755 | 40.119 | 55.486 | 86.950 | 250 | 38.02 | 10.69 |
| O | 1 | 1.619 | 40.192 | 56.177 | 87.702 | 275 | 39.59 | 11.54 |
| O | 1 | 1.623 | 40.128 | 56.225 | 87.702 | 275 | 39.70 | 11.54 |
| O | 1 | 1.630 | 39.314 | 55.534 | 87.257 | 262 | 38.13 | 11.04 |
| O | 1 | 1.625 | 38.886 | 55.213 | 87.077 | 257 | 37.40 | 10.83 |
| O | 1 | 1.751 | 40.006 | 54.905 | 86.527 | 237 | 36.70 | 10.21 |
| O | 1 | 1.625 | 38.260 | 55.228 | 87.112 | 259 | 37.43 | 10.87 |
| O | 1 | 1.652 | 39.867 | 55.326 | 87.005 | 254 | 37.66 | 10.75 |
| O | 1 | 1.616 | 40.128 | 56.088 | 87.652 | 274 | 39.39 | 11.49 |
| O | 1 | 1.611 | 38.358 | 55.840 | 87.591 | 273 | 38.83 | 11.42 |
| Na | 1 | 2.203 | 18.277 | 42.257 | 79.341 | 66 | 5.61 | 1.44 |
| Cr | 1 | 1.610 | 39.009 | 56.552 | 87.972 | 920 | 12.97 | 3.80 |
| Cr | 1 | 1.614 | 36.445 | 54.257 | 86.484 | 783 | 11.30 | 3.26 |
| Cr | 1 | 1.621 | 39.481 | 56.579 | 87.947 | 916 | 12.99 | 3.79 |
| Cr | 1 | 1.611 | 39.592 | 56.858 | 88.146 | 935 | 13.20 | 3.86 |
| Cr | 1 | 1.596 | 39.506 | 56.636 | 87.993 | 921 | 13.03 | 3.81 |
| Cr | 1 | 1.609 | 39.212 | 56.690 | 88.066 | 929 | 13.07 | 3.84 |
| Cr | 1 | 1.605 | 39.100 | 56.490 | 87.916 | 914 | 12.93 | 3.78 |
| Cr | 1 | 1.605 | 39.371 | 56.527 | 87.918 | 914 | 12.95 | 3.78 |
| Cu | 1 | 1.911 | 15.185 | 41.427 | 78.916 | 138 | 1.59 | 0.41 |

## Limits

As a test, six supercells were drawn from the harmonic phonons' own distribution of displacements, with zero-point motion. This is the rms force that the harmonic constants miss in them, as a share of the whole, at the first of 100, 300 and 600 K where it passes 40%. The test's supercell is smaller than the phonons', and has harmonic constants of its own. A large share need not shift an element's mean frequency much.

| T (K) | All atoms of S64 | Li | O | Na | Cr | Cu |
| --- | --- | --- | --- | --- | --- | --- |
| 300 | 38% | 51% | 43% | 69% | 28% | 47% |
| 600 | 55% | 66% | 64% | 73% | 39% | 73% |

The motion is harmonic, so the peaks are symmetric. These values have no error bar of their own. For these phonons DFT's structure of S64 was relaxed afresh in the learned potential, which changed it by 2.9% in volume and up to 0.31 Å in an atom's place. The phonons are those of the result, which can differ from the search's structure too. In S64 55% of the rms force at 600 K isn't harmonic, so its values at that temperature and above are rough. For Na in S64 69% of the rms force isn't harmonic at 300 K, so that element's motion is rough from there. No separate long-range electric term is added to the phonons, so the splitting of longitudinal from transverse optical modes is missing at Γ and rough near it.
